# Bound pairs of defects: Ba5Mg4Br18, polymorph S1

The nominal charges in Ba5Mg4Br18 are Ba +2, Mg +2 and Br -1.

Defects of opposite charge attract, and two antisites that undo each other can sit side by side. So the cheapest neutral exchanges or pairs of vacancies were put in one cell and relaxed, the first on its chosen site and the second on the nearest site of its kind. A vacancy near its own interstitial wasn't tried. Such a pair may heal, but where it doesn't it can be much cheaper than the two apart. Such a cell is neutral, but its dipole still meets its images. That is taken away as for two point charges, of the size that the two have when apart, in the static permittivity, and half of it joins the error bar, taken at their nominal charges if those are larger.

The supercell of 81 atoms, the settings of VASP's r²SCAN+rVV10, the formation energy and the crystal's chemical potentials are those of the native point defects. There the perfect cell's energy was −1318.9742 eV, and HSE06's band edges gave E_v = −0.496 eV and a gap of 5.25 eV.

## The Ba-on-Mg antisite with the Mg-on-Ba antisite

The two sites are 4.90 Å apart in the perfect crystal. VASP printed this energy after each step of the relaxation, in eV, and then these last iterations.

```
   1 F= -.13118451E+04 E0= -.13118451E+04  d E =-.526075E-16
   1 F= -.13151799E+04 E0= -.13151799E+04  d E =-.131518E+04
   2 F= -.13164098E+04 E0= -.13164098E+04  d E =-.131641E+04
   3 F= -.13170854E+04 E0= -.13170854E+04  d E =-.131709E+04
   4 F= -.13175354E+04 E0= -.13175354E+04  d E =-.131754E+04
   5 F= -.13176780E+04 E0= -.13176780E+04  d E =-.131768E+04
   6 F= -.13177831E+04 E0= -.13177831E+04  d E =-.131778E+04
   7 F= -.13178446E+04 E0= -.13178446E+04  d E =-.131784E+04
   8 F= -.13178848E+04 E0= -.13178848E+04  d E =-.131788E+04
   9 F= -.13179222E+04 E0= -.13179222E+04  d E =-.131792E+04
  10 F= -.13179385E+04 E0= -.13179385E+04  d E =-.131794E+04
  11 F= -.13179506E+04 E0= -.13179506E+04  d E =-.131795E+04
  12 F= -.13179588E+04 E0= -.13179588E+04  d E =-.131796E+04
  13 F= -.13179661E+04 E0= -.13179661E+04  d E =-.131797E+04
  14 F= -.13179696E+04 E0= -.13179696E+04  d E =-.131797E+04
  15 F= -.13179734E+04 E0= -.13179734E+04  d E =-.131797E+04
  16 F= -.13179764E+04 E0= -.13179764E+04  d E =-.131798E+04
  17 F= -.13179773E+04 E0= -.13179773E+04  d E =-.131798E+04
   1 F= -.13179789E+04 E0= -.13179789E+04  d E =-.250455E-39
   1 F= -.13179622E+04 E0= -.13179622E+04  d E =-.466776E-35
   1 F= -.13179846E+04 E0= -.13179846E+04  d E =-.652970E-38
   1 F= -.13179889E+04 E0= -.13179889E+04  d E =-.484716E-36
   1 F= -.13179915E+04 E0= -.13179915E+04  d E =-.149664E-35

       N       E                     dE             d eps       ncg     rms          rms(c)
...
DAV:   8    -0.131799270495E+04    0.26216E-02   -0.66282E-03   608   0.212E-01    0.505E-01
DAV:   9    -0.131799185007E+04    0.85488E-03   -0.67390E-03   592   0.115E-01    0.295E-01
DAV:  10    -0.131799230284E+04   -0.45277E-03   -0.42413E-04   400   0.394E-02    0.315E-01
DAV:  11    -0.131799156747E+04    0.73537E-03   -0.12776E-03   568   0.960E-02    0.163E-01
DAV:  12    -0.131799149232E+04    0.75143E-04   -0.21447E-03   560   0.703E-02    0.800E-02
DAV:  13    -0.131799151429E+04   -0.21968E-04   -0.13088E-04   336   0.193E-02
   1 F= -.13179915E+04 E0= -.13179915E+04  d E =-.149664E-35

  free  energy   TOTEN  =     -1317.99151429 eV
  energy  without entropy=    -1317.99151429  energy(sigma->0) =    -1317.99151429
```

With the other k-point the same atoms gave this.

```
   1 F= -.13179811E+04 E0= -.13179811E+04  d E =-.137412E-29
```

Among the native defects, the two relaxed states gave these values.

| State | E_defect − E_perfect (eV) | Far atoms' constant (V) | E_corr (eV) | E_f against the pure elements, at E_F = 0 (eV) |
|---|---|---|---|---|
| Ba-on-Mg antisite at 0 | −24.243 | 0.000 | 0.000 | −2.08 |
| Mg-on-Ba antisite at 0 | 25.222 | 0.000 | 0.000 | 3.06 |

The pair's cell lies −1317.9915 − (−1318.9742) = 0.983 eV from the perfect one, and its largest force ended at 0.052 eV/Å. The relaxation and the second sampling of k took 32 min of wall time on 16 CPU cores. Far apart the two are cheapest at charges 0 and 0, where they cost (−24.243) + (0.000) + (25.222) + (0.000) = 0.979 eV, counting each one's difference and its correction. Their binding energy is 0.979 − (0.983) = 0.00 ± 0.02 eV, where a positive value means that they attract. The error bar covers the k-points, the corrections and the three relaxations, and leaves out strain between images and the functional. An exchange adds and removes nothing, so the pair costs 0.98 eV under any conditions.

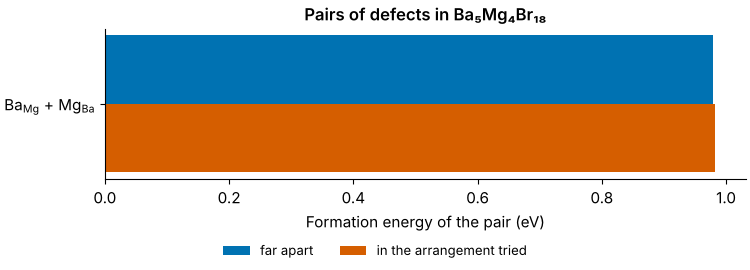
Each neutral pair's formation energy with its two defects far apart, and with the second on the nearest site of its kind to the first one's chosen site, which needn't be the closest pair in the crystal. The difference is their binding energy. A subscript is the site.

One arrangement of each pair was tried: the first defect on its chosen site, and the second on the nearest to that, which needn't be its own best. Another may bind more strongly.
